# Inelastic neutron scattering: BaMgZnCd2O5, polymorph S27

The nominal charges in BaMgZnCd2O5 are Ba +2, Mg +2, Zn +2, Cd +2 and O -2.

The phonons here are calculated in the learned interatomic potential that was used for the structure search.

A neutron that creates a phonon loses that phonon's energy, so the scattering at each momentum transfer Q maps the spectrum. For one mode of angular frequency ω and eigenvector e, the strength is |Σ b·exp(−Q·U·Q/2)·(Q·e)/√m|²·(n + 1)·ħ/(2ω). Σ runs over the primitive cell's N atoms, b is the natural element's coherent scattering length in pymatgen's table, U the atom's mean square displacement, m its mass and n the mode's occupation. The dynamical matrix is taken at Q with the atoms' positions in its phases, so e already holds the phase factor through which the atoms interfere. S(Q, E) is the sum of the strengths in an energy bin, averaged over the directions of Q, and divided by N and by the bin's width. Modes under 0.1 THz are left out.

## Polymorph S27

The phonons are the learned potential's, from a supercell of 3240 atoms. In each of 40 shells of Q, 0.25 1/Å thick, 100 vectors were drawn at random. The table gives S(Q, E) in thousandths of fm² per meV and atom, averaged over ranges of Q in 1/Å. Empty rows are skipped. Below the optical modes the scattering comes from few of the vectors, and is the least sure. Warming fills the low modes, but its thermal factor also weakens every one-phonon line, so the warm spectrum can lie under the cold one at high energies.

| Energy (meV) | 20 K, Q 0 to 2 | 20 K, Q 2 to 4 | 20 K, Q 4 to 6 | 20 K, Q 6 to 8 | 20 K, Q 8 to 10 | 300 K, Q 2 to 10 |
| --- | --- | --- | --- | --- | --- | --- |
| 0.0 to 2.2 | 0.2 | 5.8 | 6.1 | 4.1 | 5.5 | 49.0 |
| 2.2 to 4.3 | 0.3 | 6.7 | 5.9 | 20.7 | 20.2 | 75.4 |
| 4.3 to 6.5 | 0.2 | 6.5 | 10.5 | 34.4 | 34.8 | 82.5 |
| 6.5 to 8.6 | 0.7 | 15.7 | 30.2 | 61.8 | 90.4 | 136.9 |
| 8.6 to 10.8 | 0.8 | 16.0 | 33.1 | 68.4 | 99.6 | 126.5 |
| 10.8 to 12.9 | 1.4 | 21.8 | 46.3 | 97.9 | 142.5 | 154.4 |
| 12.9 to 15.1 | 1.3 | 20.0 | 41.5 | 89.8 | 131.6 | 126.3 |
| 15.1 to 17.2 | 1.3 | 18.1 | 37.5 | 77.5 | 112.4 | 97.7 |
| 17.2 to 19.4 | 1.1 | 13.0 | 27.9 | 57.6 | 86.0 | 67.8 |
| 19.4 to 21.5 | 1.3 | 13.0 | 30.6 | 58.5 | 79.7 | 61.8 |
| 21.5 to 23.7 | 1.2 | 12.1 | 26.0 | 49.2 | 70.8 | 50.4 |
| 23.7 to 25.9 | 1.3 | 11.6 | 28.6 | 55.8 | 79.1 | 52.2 |
| 25.9 to 28.0 | 1.8 | 13.5 | 37.3 | 69.8 | 106.5 | 63.9 |
| 28.0 to 30.2 | 1.6 | 14.2 | 38.7 | 74.2 | 101.0 | 62.2 |
| 30.2 to 32.3 | 1.4 | 13.6 | 36.7 | 67.0 | 94.3 | 56.9 |
| 32.3 to 34.5 | 1.4 | 13.5 | 35.1 | 62.8 | 91.0 | 53.3 |
| 34.5 to 36.6 | 1.2 | 13.1 | 35.2 | 60.8 | 95.1 | 52.6 |
| 36.6 to 38.8 | 1.6 | 14.0 | 35.5 | 66.3 | 93.1 | 53.0 |
| 38.8 to 40.9 | 1.7 | 12.9 | 36.2 | 66.7 | 91.5 | 51.4 |
| 40.9 to 43.1 | 1.6 | 10.9 | 28.7 | 49.4 | 74.7 | 39.7 |
| 43.1 to 45.3 | 1.2 | 8.1 | 22.1 | 40.8 | 58.5 | 30.8 |
| 45.3 to 47.4 | 1.3 | 7.4 | 20.8 | 35.4 | 55.1 | 27.6 |
| 47.4 to 49.6 | 1.2 | 7.3 | 18.8 | 35.0 | 52.1 | 26.0 |
| 49.6 to 51.7 | 1.1 | 7.2 | 19.9 | 34.7 | 48.6 | 25.1 |
| 51.7 to 53.9 | 1.0 | 6.6 | 18.0 | 31.7 | 44.0 | 22.6 |
| 53.9 to 56.0 | 1.2 | 7.6 | 19.9 | 34.7 | 54.6 | 26.3 |
| 56.0 to 58.2 | 1.1 | 6.0 | 16.0 | 27.3 | 42.8 | 20.6 |
| 58.2 to 60.3 | 1.5 | 6.9 | 17.6 | 29.0 | 48.1 | 22.5 |
| 60.3 to 62.5 | 0.8 | 4.4 | 10.8 | 19.0 | 29.3 | 14.0 |
| 62.5 to 64.6 | 1.0 | 4.8 | 13.1 | 21.7 | 32.0 | 15.6 |
| 64.6 to 66.8 | 1.2 | 5.0 | 14.4 | 22.1 | 37.6 | 17.2 |
| 66.8 to 69.0 | 2.0 | 8.6 | 23.7 | 38.3 | 61.7 | 28.4 |
| 69.0 to 71.1 | 1.5 | 6.4 | 16.4 | 27.2 | 43.1 | 19.9 |
| 71.1 to 73.3 | 0.9 | 3.8 | 10.2 | 16.8 | 25.7 | 12.0 |
| 73.3 to 75.4 | 0.4 | 1.5 | 4.1 | 7.8 | 12.5 | 5.5 |
| 75.4 to 77.6 | 0.1 | 0.8 | 2.5 | 4.4 | 6.1 | 2.9 |
| 77.6 to 79.7 | 0.1 | 0.4 | 1.0 | 1.9 | 3.1 | 1.4 |
| 79.7 to 81.9 | 0.0 | 0.3 | 0.7 | 1.7 | 1.8 | 1.0 |
| 81.9 to 84.0 | 0.0 | 0.1 | 0.2 | 0.2 | 0.6 | 0.2 |

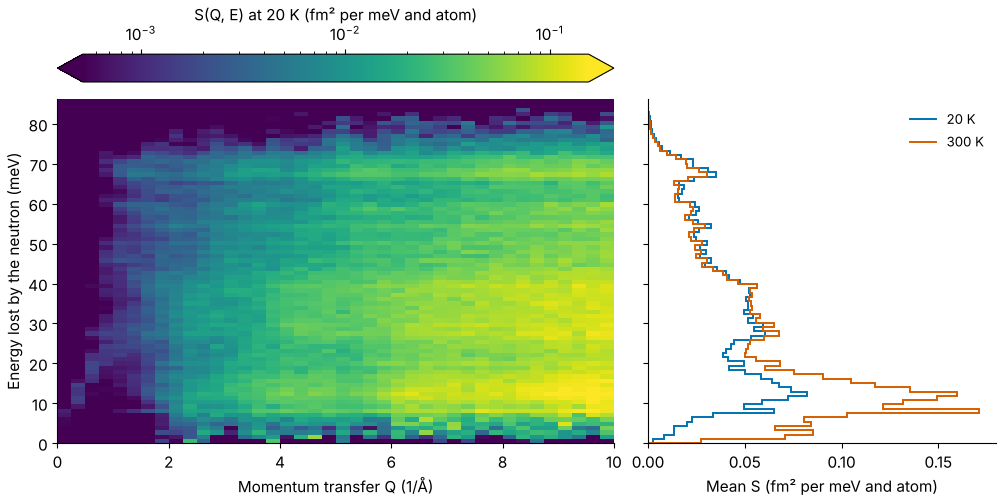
The coherent one-phonon scattering by a powder of S27 at 20 K (left, on a logarithmic scale), and its mean over Q from 2 to 10 1/Å at two temperatures (right). The speckle comes from sampling 100 vectors in each shell of Q.

These are the peaks of the mean spectrum at 20 K. A peak is a bin, 1.08 meV wide, that stands over three combined standard errors above the dip between it and any higher one. The search starts after the first bin that lies wholly above 0.1 THz, and at most the ten highest are listed.

| Energy (meV) | THz | S (fm² per meV and atom) | Standard error of S over ten batches of directions |
| --- | --- | --- | --- |
| 8.1 | 1.95 | 0.0652 | ±0.0016 |
| 12.4 | 3.00 | 0.0820 | ±0.0018 |
| 19.9 | 4.82 | 0.0494 | ±0.0007 |
| 27.5 | 6.64 | 0.0604 | ±0.0018 |
| 39.3 | 9.51 | 0.0563 | ±0.0008 |
| 50.1 | 12.11 | 0.0306 | ±0.0008 |
| 54.4 | 13.16 | 0.0325 | ±0.0006 |
| 58.7 | 14.20 | 0.0263 | ±0.0007 |
| 64.1 | 15.50 | 0.0185 | ±0.0005 |
| 67.3 | 16.28 | 0.0353 | ±0.0008 |

## Limits

As a test, six supercells were drawn from the harmonic phonons' own distribution of displacements, with zero-point motion. This is the rms force that the harmonic constants miss in them, as a share of the whole, at the first of 100, 300 and 600 K where it passes 40%. The test's supercell is smaller than the phonons', and has harmonic constants of its own. A large share need not shift an element's mean frequency much.

| T (K) | All atoms of S27 | O | Mg | Zn | Cd | Ba |
| --- | --- | --- | --- | --- | --- | --- |
| 600 | 39% | 39% | 42% | 41% | 36% | 35% |

The bars cover the sampling alone. Incoherent scattering, absorption, scattering by several phonons and the modes' widths are left out, as is which Q and E an instrument can reach. For Mg in S27 42% of the rms force isn't harmonic at 600 K, so that element's motion is rough from there. No separate long-range electric term is added to the phonons, so the splitting of longitudinal from transverse optical modes is missing at Γ and rough near it. Neutrons are strongly absorbed by natural Cd, and that absorption is left out. The scattering length of Cd is complex and depends on energy, and one real number is used for it.
